# The orderings of K12Mg4Zn3Sn5F36 on framework F3

The nominal charges in K12Mg4Zn3Sn5F36 are K +1, Mg +2, Zn +2, Sn +2 and F -1. This lists ways in which its elements can be arranged on one framework, each relaxed, atoms and cell together. These energies come from a learned interatomic potential, not from DFT, and are for static structures at zero pressure.

Framework F3 was taken from state S14. In its cell of 60 atoms, Mg, Zn and Sn share sites, which gives 27720 arrangements. With the shared sites taken as alike it has space group P1, and 1 symmetry operations map the cell on itself. 639 distinct ones were relaxed. A lattice cluster expansion proposed most of them, by importance sampling, but every energy is the potential's own. In 180 the atoms left the framework as they relaxed.

The mean cell, in Å and degrees: a 8.218, b 8.150, c 15.213, α 75.7, β 77.8, γ 88.7
Its other atoms, in fractional coordinates:
K 0.471 0.972 0.037
K 0.937 0.469 0.033
K 0.468 0.456 0.020
K 0.838 0.330 0.340
K 0.705 0.199 0.635
K 0.223 0.708 0.645
K 0.738 0.703 0.616
K 0.942 0.985 0.038
K 0.336 0.335 0.338
K 0.837 0.839 0.337
K 0.332 0.835 0.337
K 0.205 0.209 0.627
F 0.685 0.181 0.057
F 0.571 0.576 0.324
F 0.240 0.024 0.886
F 0.075 0.077 0.331
F 0.151 0.904 0.184
F 0.683 0.421 0.182
F 0.639 0.901 0.202
F 0.143 0.395 0.209
F 0.896 0.143 0.187
F 0.376 0.133 0.209
F 0.884 0.659 0.205
F 0.376 0.665 0.165
F 0.969 0.998 0.612
F 0.768 0.744 0.026
F 0.939 0.648 0.749
F 0.261 0.202 0.014
F 0.250 0.505 0.907
F 0.508 0.475 0.607
F 0.759 0.524 0.899
F 0.547 0.051 0.796
F 0.164 0.391 0.761
F 0.516 0.775 0.927
F 0.999 0.275 0.914
F 0.616 0.761 0.764
F 0.583 0.086 0.353
F 0.916 0.394 0.662
F 0.109 0.609 0.317
F 0.382 0.959 0.669
F 0.520 0.269 0.485
F 0.025 0.770 0.480
F 0.043 0.282 0.464
F 0.535 0.771 0.467
F 0.279 0.027 0.467
F 0.791 0.028 0.474
F 0.273 0.521 0.480
F 0.800 0.527 0.463
The shared sites:
1 0.639 0.159 0.193
2 0.649 0.656 0.185
3 0.146 0.156 0.186
4 0.523 0.012 0.492
5 0.030 0.023 0.482
6 0.535 0.522 0.474
7 0.030 0.523 0.478
8 0.385 0.876 0.823
9 0.142 0.653 0.178
10 0.765 0.781 0.844
11 0.250 0.293 0.878
12 0.915 0.401 0.802

Each line gives the elements on the shared sites in that order, the space group before relaxing if it isn't P1, the number of arrangements that symmetry makes the same as this one, the relaxed volume in Å³/atom, and the energy in meV per atom above the lowest state of K12Mg4Zn3Sn5F36 that the search found. These are the 100 lowest of the 639, in no order.

Mg Zn Mg Mg Zn Zn Mg Sn Sn Sn Sn Sn, ×1, 15.39, +2.4
Zn Zn Mg Zn Mg Mg Sn Sn Mg Sn Sn Sn, ×1, 15.82, +14.1
Mg Zn Mg Mg Mg Zn Zn Sn Sn Sn Sn Sn, ×1, 15.40, +1.5
Mg Mg Mg Mg Zn Zn Zn Sn Sn Sn Sn Sn, ×1, 15.40, +0.9
Mg Mg Zn Zn Mg Mg Sn Sn Zn Sn Sn Sn, ×1, 15.83, +11.7
Zn Mg Zn Mg Zn Mg Mg Sn Sn Sn Sn Sn, ×1, 15.40, +3.0
Zn Mg Zn Mg Mg Mg Zn Sn Sn Sn Sn Sn, ×1, 15.41, +2.4
Mg Zn Sn Zn Mg Mg Zn Sn Mg Sn Sn Sn, ×1, 15.60, +12.7
Mg Sn Zn Zn Mg Mg Mg Sn Zn Sn Sn Sn, ×1, 15.23, +9.6
Mg Mg Mg Mg Sn Zn Zn Sn Sn Sn Sn Zn, ×1, 15.61, +19.7
Mg Mg Zn Zn Sn Zn Mg Sn Mg Sn Sn Sn, ×1, 15.49, +10.8
Zn Zn Zn Mg Mg Mg Mg Sn Sn Sn Sn Sn, ×1, 15.40, +4.1
Mg Zn Mg Zn Mg Mg Sn Sn Zn Sn Sn Sn, ×1, 15.82, +11.7
Mg Zn Zn Mg Mg Zn Mg Sn Sn Sn Sn Sn, ×1, 15.40, +3.4
Mg Zn Mg Mg Mg Sn Zn Sn Zn Sn Sn Sn, ×1, 15.40, +9.3
Mg Mg Mg Zn Sn Mg Zn Sn Zn Sn Sn Sn, ×1, 15.49, +11.9
Mg Mg Zn Mg Mg Zn Zn Sn Sn Sn Sn Sn, ×1, 15.42, +1.8
Mg Mg Zn Mg Zn Zn Mg Sn Sn Sn Sn Sn, ×1, 15.40, +2.7
Zn Mg Mg Mg Zn Mg Zn Sn Sn Sn Sn Sn, ×1, 15.39, +1.3
Mg Mg Mg Zn Sn Zn Zn Sn Mg Sn Sn Sn, ×1, 15.51, +12.8
Zn Zn Mg Mg Mg Mg Zn Sn Sn Sn Sn Sn, ×1, 15.39, +2.2
Zn Zn Mg Mg Zn Mg Mg Sn Sn Sn Sn Sn, ×1, 15.39, +3.0
Mg Sn Mg Zn Mg Mg Zn Sn Zn Sn Sn Sn, ×1, 15.24, +9.5
Zn Mg Sn Zn Mg Mg Zn Sn Mg Sn Sn Sn, ×1, 15.54, +13.0
Mg Mg Zn Mg Zn Mg Zn Sn Sn Sn Sn Sn, ×1, 15.41, +1.7
Mg Mg Mg Zn Mg Zn Sn Sn Zn Sn Sn Sn, ×1, 15.80, +12.4
Mg Sn Mg Zn Zn Mg Zn Sn Mg Sn Sn Sn, ×1, 15.28, +13.4
Mg Zn Zn Mg Zn Mg Mg Sn Sn Sn Sn Sn, ×1, 15.40, +3.3
Mg Zn Zn Mg Mg Mg Zn Sn Sn Sn Sn Sn, ×1, 15.41, +2.6
Mg Sn Mg Zn Mg Zn Mg Sn Zn Sn Sn Sn, ×1, 15.23, +9.9
Zn Zn Mg Mg Mg Zn Mg Sn Sn Sn Sn Sn, ×1, 15.38, +2.9
Zn Mg Mg Mg Zn Zn Mg Sn Sn Sn Sn Sn, ×1, 15.38, +2.2
Zn Mg Mg Mg Mg Zn Zn Sn Sn Sn Sn Sn, ×1, 15.40, +1.3
Mg Zn Mg Mg Zn Mg Zn Sn Sn Sn Sn Sn, ×1, 15.40, +1.6
Zn Zn Mg Mg Mg Sn Mg Sn Zn Sn Sn Sn, ×1, 15.39, +8.5
Zn Mg Zn Mg Mg Zn Mg Sn Sn Sn Sn Sn, ×1, 15.41, +3.2
Mg Mg Sn Zn Mg Zn Zn Sn Mg Sn Sn Sn, ×1, 15.56, +11.8
Zn Mg Zn Mg Mg Mg Sn Sn Zn Sn Sn Sn, ×1, 15.81, +11.4
Zn Mg Mg Zn Mg Zn Mg Sn Sn Sn Sn Sn, ×1, 15.38, +2.4
Mg Sn Mg Mg Zn Zn Mg Sn Zn Sn Sn Sn, ×1, 15.23, +9.8
Mg Sn Mg Mg Mg Zn Zn Sn Zn Sn Sn Sn, ×1, 15.24, +9.4
Zn Mg Zn Mg Sn Mg Mg Sn Zn Sn Sn Sn, ×1, 15.49, +7.8
Mg Zn Zn Zn Mg Mg Mg Sn Sn Sn Sn Sn, ×1, 15.39, +3.7
Mg Zn Mg Mg Mg Zn Sn Sn Zn Sn Sn Sn, ×1, 15.83, +11.6
Zn Sn Zn Mg Mg Mg Mg Sn Zn Sn Sn Sn, ×1, 15.22, +9.9
Mg Mg Mg Mg Sn Zn Zn Sn Zn Sn Sn Sn, ×1, 15.48, +10.0
Mg Mg Zn Zn Mg Mg Zn Sn Sn Sn Sn Sn, ×1, 15.40, +2.1
Mg Zn Mg Mg Sn Zn Mg Sn Zn Sn Sn Sn, ×1, 15.48, +8.3
Mg Zn Mg Sn Mg Mg Zn Sn Zn Sn Sn Sn, ×1, 15.54, +17.2
Mg Mg Mg Mg Zn Zn Sn Sn Zn Sn Sn Sn, ×1, 15.80, +12.4
Mg Mg Zn Zn Zn Mg Mg Sn Sn Sn Sn Sn, ×1, 15.40, +2.9
Zn Mg Mg Mg Zn Mg Sn Sn Zn Sn Sn Sn, ×1, 15.80, +11.8
Mg Mg Sn Mg Zn Zn Zn Sn Mg Sn Sn Sn, ×1, 15.52, +10.0
Mg Sn Zn Mg Mg Zn Mg Sn Zn Sn Sn Sn, ×1, 15.23, +9.6
Mg Zn Sn Mg Mg Zn Zn Sn Mg Sn Sn Sn, ×1, 15.60, +11.9
Zn Mg Mg Mg Sn Mg Zn Sn Zn Sn Sn Sn, ×1, 15.49, +9.8
Mg Zn Zn Mg Zn Mg Sn Sn Mg Sn Sn Sn, ×1, 15.81, +14.0
Zn Zn Mg Mg Mg Mg Sn Sn Zn Sn Sn Sn, ×1, 15.83, +11.4
Mg Zn Sn Mg Zn Zn Mg Sn Mg Sn Sn Sn, ×1, 15.61, +11.1
Mg Mg Mg Mg Sn Zn Zn Sn Sn Sn Zn Sn, ×1, 15.69, +18.0
Mg Zn Mg Zn Zn Mg Mg Sn Sn Sn Sn Sn, ×1, 15.38, +2.8
Mg Mg Zn Mg Sn Zn Mg Sn Zn Sn Sn Sn, ×1, 15.47, +8.1
Mg Mg Zn Sn Zn Mg Mg Sn Zn Sn Sn Sn, ×1, 15.54, +17.3
Mg Zn Mg Zn Mg Mg Zn Sn Sn Sn Sn Sn, ×1, 15.39, +2.0
Mg Zn Sn Mg Mg Mg Zn Sn Zn Sn Sn Sn, ×1, 15.70, +12.8
Mg Mg Sn Mg Zn Mg Zn Sn Zn Sn Sn Sn, ×1, 15.61, +11.0
Mg Mg Mg Zn Zn Mg Zn Sn Sn Sn Sn Sn, ×1, 15.40, +1.2
Mg Mg Zn Mg Mg Zn Sn Sn Zn Sn Sn Sn, ×1, 15.83, +11.9
Zn Zn Mg Sn Mg Mg Zn Sn Mg Sn Sn Sn, ×1, 15.54, +18.7
Mg Mg Zn Mg Sn Zn Zn Sn Mg Sn Sn Sn, ×1, 15.50, +11.3
Mg Sn Zn Mg Zn Mg Mg Sn Zn Sn Sn Sn, ×1, 15.24, +9.4
Mg Zn Zn Mg Mg Zn Sn Sn Mg Sn Sn Sn, ×1, 15.81, +14.2
Mg Sn Zn Mg Mg Mg Zn Sn Zn Sn Sn Sn, ×1, 15.25, +9.2
Zn Mg Zn Zn Mg Mg Mg Sn Sn Sn Sn Sn, ×1, 15.40, +3.3
Zn Zn Mg Sn Mg Mg Mg Sn Zn Sn Sn Sn, ×1, 15.53, +16.4
Mg Mg Sn Mg Mg Zn Zn Sn Zn Sn Sn Sn, ×1, 15.71, +13.0
Mg Mg Mg Zn Mg Zn Zn Sn Sn Sn Sn Sn, ×1, 15.40, +1.3
Zn Zn Mg Mg Sn Mg Zn Sn Mg Sn Sn Sn, ×1, 15.52, +11.3
Mg Mg Mg Zn Zn Zn Mg Sn Sn Sn Sn Sn, ×1, 15.39, +2.2
Mg Mg Zn Mg Zn Mg Sn Sn Zn Sn Sn Sn, ×1, 15.76, +10.2
Mg Mg Sn Mg Zn Zn Mg Sn Zn Sn Sn Sn, ×1, 15.69, +11.7
Mg Zn Zn Mg Mg Mg Sn Sn Zn Sn Sn Sn, ×1, 15.82, +11.2
Zn Zn Mg Mg Zn Mg Sn Sn Mg Sn Sn Sn, ×1, 15.84, +14.2
Mg Sn Zn Mg Mg Zn Zn Sn Mg Sn Sn Sn, ×1, 15.28, +13.0
Mg Zn Mg Zn Mg Zn Mg Sn Sn Sn Sn Sn, ×1, 15.39, +2.7
Mg Mg Zn Mg Sn Mg Zn Sn Zn Sn Sn Sn, ×1, 15.48, +9.0
Zn Mg Zn Sn Mg Mg Mg Sn Zn Sn Sn Sn, ×1, 15.52, +16.5
Zn Zn Mg Zn Mg Mg Mg Sn Sn Sn Sn Sn, ×1, 15.38, +3.2
Zn Mg Mg Zn Zn Mg Mg Sn Sn Sn Sn Sn, ×1, 15.38, +2.3
Zn Mg Mg Zn Mg Mg Zn Sn Sn Sn Sn Sn, ×1, 15.38, +1.6
Mg Zn Mg Mg Sn Zn Zn Sn Mg Sn Sn Sn, ×1, 15.51, +11.4
Mg Zn Mg Sn Mg Zn Mg Sn Zn Sn Sn Sn, ×1, 15.55, +17.4
Zn Mg Sn Mg Mg Zn Zn Sn Mg Sn Sn Sn, ×1, 15.56, +12.7
Zn Mg Sn Mg Zn Zn Mg Sn Mg Sn Sn Sn, ×1, 15.53, +11.7
Mg Mg Zn Zn Mg Zn Mg Sn Sn Sn Sn Sn, ×1, 15.40, +3.1
Mg Zn Mg Zn Mg Sn Mg Sn Zn Sn Sn Sn, ×1, 15.39, +10.0
Mg Sn Mg Mg Zn Zn Zn Sn Mg Sn Sn Sn, ×1, 15.28, +13.3
Zn Zn Sn Mg Mg Zn Mg Sn Mg Sn Sn Sn, ×1, 15.65, +13.0
Mg Mg Mg Sn Mg Zn Zn Sn Zn Sn Sn Sn, ×1, 15.54, +18.4
Zn Mg Zn Mg Sn Mg Zn Sn Mg Sn Sn Sn, ×1, 15.51, +10.9

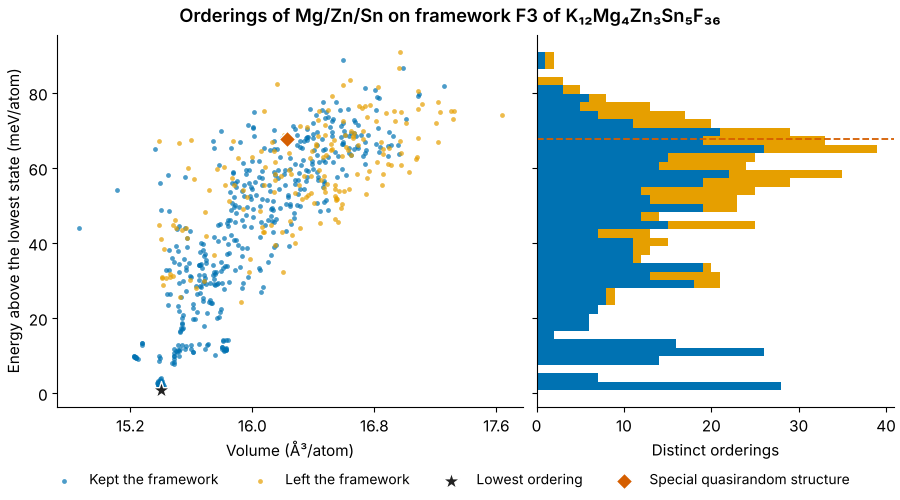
A sample of 639 orderings of Mg/Zn/Sn in the 60-atom cell of framework F3, weighted towards low energies, lies from +0.9 to +91.0 meV/atom once relaxed. The special quasirandom structure lies at +67.8. In 180 the atoms left the framework.
